# Inelastic neutron scattering: K2Na2Ca10Ag3HgCl28, polymorph F3-1

The nominal charges in K2Na2Ca10Ag3HgCl28 are K +1, Na +1, Ca +2, Ag +1, Hg +1 and Cl -1.

The phonons here are calculated in the learned interatomic potential that was used for the structure search.

A neutron that creates a phonon loses that phonon's energy, so the scattering at each momentum transfer Q maps the spectrum. For one mode of angular frequency ω and eigenvector e, the strength is |Σ b·exp(−Q·U·Q/2)·(Q·e)/√m|²·(n + 1)·ħ/(2ω). Σ runs over the primitive cell's N atoms, b is the natural element's coherent scattering length in pymatgen's table, U the atom's mean square displacement, m its mass and n the mode's occupation. The dynamical matrix is taken at Q with the atoms' positions in its phases, so e already holds the phase factor through which the atoms interfere. S(Q, E) is the sum of the strengths in an energy bin, averaged over the directions of Q, and divided by N and by the bin's width. Modes under 0.1 THz are left out.

## Polymorph F3-1

The phonons are the learned potential's, from a supercell of 1702 atoms. In each of 40 shells of Q, 0.25 1/Å thick, 100 vectors were drawn at random. The table gives S(Q, E) in thousandths of fm² per meV and atom, averaged over ranges of Q in 1/Å. Empty rows are skipped. Below the optical modes the scattering comes from few of the vectors, and is the least sure. Warming fills the low modes, but its thermal factor also weakens every one-phonon line, so the warm spectrum can lie under the cold one at high energies.

| Energy (meV) | 20 K, Q 0 to 2 | 20 K, Q 2 to 4 | 20 K, Q 4 to 6 | 20 K, Q 6 to 8 | 20 K, Q 8 to 10 | 300 K, Q 2 to 10 |
| --- | --- | --- | --- | --- | --- | --- |
| 0.0 to 1.0 | 1.6 | 36.9 | 95.9 | 140.2 | 314.8 | 528.7 |
| 1.0 to 2.1 | 4.5 | 103.3 | 230.8 | 354.0 | 560.1 | 815.7 |
| 2.1 to 3.1 | 8.7 | 142.9 | 340.5 | 578.3 | 819.8 | 914.3 |
| 3.1 to 4.1 | 11.4 | 154.1 | 352.6 | 614.6 | 911.5 | 822.8 |
| 4.1 to 5.2 | 12.1 | 148.2 | 359.4 | 596.5 | 863.3 | 753.2 |
| 5.2 to 6.2 | 21.6 | 199.9 | 469.0 | 803.6 | 1116.7 | 896.2 |
| 6.2 to 7.3 | 21.2 | 192.9 | 463.5 | 815.2 | 1067.8 | 794.7 |
| 7.3 to 8.3 | 18.3 | 166.5 | 414.0 | 694.1 | 956.8 | 615.9 |
| 8.3 to 9.3 | 15.6 | 147.2 | 358.0 | 598.5 | 843.9 | 496.7 |
| 9.3 to 10.4 | 15.3 | 130.8 | 320.5 | 555.6 | 774.8 | 416.0 |
| 10.4 to 11.4 | 14.9 | 129.5 | 314.1 | 541.0 | 733.9 | 383.8 |
| 11.4 to 12.4 | 13.3 | 107.4 | 279.3 | 476.0 | 646.5 | 321.7 |
| 12.4 to 13.5 | 10.5 | 89.8 | 220.5 | 397.4 | 529.8 | 253.0 |
| 13.5 to 14.5 | 8.8 | 74.4 | 191.1 | 327.5 | 445.4 | 206.2 |
| 14.5 to 15.5 | 8.2 | 63.7 | 165.7 | 281.8 | 400.6 | 173.0 |
| 15.5 to 16.6 | 7.6 | 55.4 | 145.9 | 260.7 | 351.6 | 146.3 |
| 16.6 to 17.6 | 8.0 | 57.1 | 145.5 | 257.5 | 368.8 | 139.4 |
| 17.6 to 18.7 | 5.8 | 47.2 | 115.2 | 211.7 | 288.1 | 112.9 |
| 18.7 to 19.7 | 8.2 | 58.7 | 148.3 | 255.7 | 371.6 | 136.1 |
| 19.7 to 20.7 | 10.5 | 71.8 | 176.3 | 312.9 | 447.3 | 158.7 |
| 20.7 to 21.8 | 10.3 | 69.3 | 173.4 | 311.6 | 427.9 | 154.1 |
| 21.8 to 22.8 | 7.8 | 48.6 | 133.2 | 220.4 | 322.7 | 113.1 |
| 22.8 to 23.8 | 6.9 | 44.7 | 110.5 | 186.9 | 264.4 | 93.1 |
| 23.8 to 24.9 | 6.5 | 37.2 | 98.1 | 169.2 | 251.4 | 77.8 |
| 24.9 to 25.9 | 7.2 | 39.4 | 102.6 | 171.8 | 256.5 | 80.1 |
| 25.9 to 26.9 | 6.9 | 34.2 | 90.0 | 157.0 | 222.4 | 71.6 |
| 26.9 to 28.0 | 5.5 | 27.8 | 65.0 | 117.3 | 172.3 | 54.0 |
| 28.0 to 29.0 | 7.6 | 35.0 | 92.9 | 160.3 | 240.6 | 75.6 |
| 29.0 to 30.1 | 7.5 | 32.6 | 84.6 | 153.0 | 218.6 | 70.0 |
| 30.1 to 31.1 | 6.7 | 29.5 | 74.5 | 134.3 | 199.6 | 60.4 |
| 31.1 to 32.1 | 6.8 | 30.3 | 75.2 | 132.7 | 198.6 | 60.0 |
| 32.1 to 33.2 | 3.8 | 18.1 | 46.4 | 84.0 | 124.5 | 36.2 |
| 33.2 to 34.2 | 2.9 | 12.7 | 36.7 | 63.4 | 94.3 | 27.0 |
| 34.2 to 35.2 | 2.0 | 9.0 | 24.6 | 42.0 | 61.0 | 17.2 |
| 35.2 to 36.3 | 1.5 | 6.8 | 16.7 | 30.8 | 45.6 | 12.6 |
| 36.3 to 37.3 | 0.6 | 3.1 | 8.8 | 15.5 | 22.7 | 6.6 |
| 37.3 to 38.3 | 0.4 | 2.5 | 5.7 | 8.1 | 13.4 | 3.9 |
| 38.3 to 39.4 | 0.4 | 1.6 | 3.7 | 5.6 | 9.6 | 2.6 |
| 39.4 to 40.4 | 0.0 | 0.4 | 0.4 | 1.1 | 2.2 | 0.5 |

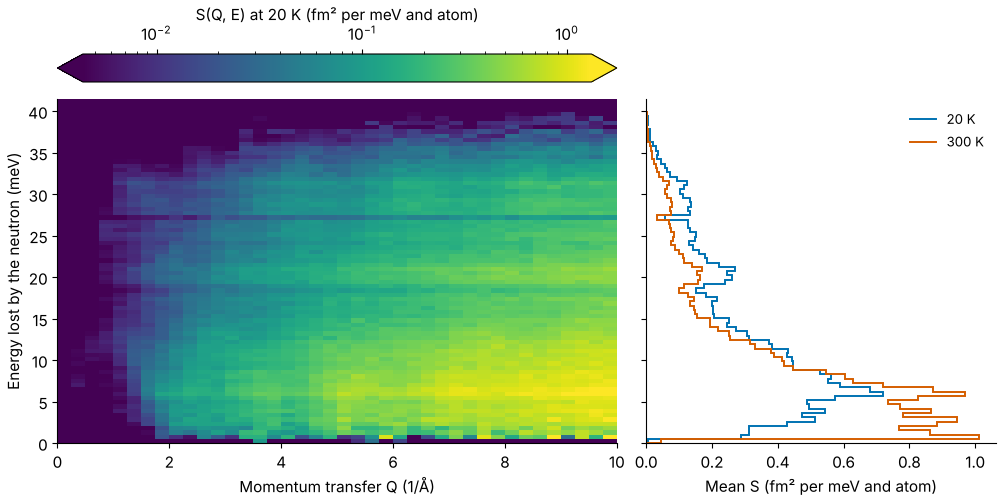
The coherent one-phonon scattering by a powder of F3-1 at 20 K (left, on a logarithmic scale), and its mean over Q from 2 to 10 1/Å at two temperatures (right). The speckle comes from sampling 100 vectors in each shell of Q.

These are the peaks of the mean spectrum at 20 K. A peak is a bin, 0.52 meV wide, that stands over three combined standard errors above the dip between it and any higher one. The search starts after the first bin that lies wholly above 0.1 THz, and at most the ten highest are listed.

| Energy (meV) | THz | S (fm² per meV and atom) | Standard error of S over ten batches of directions |
| --- | --- | --- | --- |
| 6.0 | 1.44 | 0.7196 | ±0.0093 |
| 21.0 | 5.07 | 0.2688 | ±0.0034 |
| 25.1 | 6.08 | 0.1517 | ±0.0027 |
| 28.8 | 6.95 | 0.1361 | ±0.0019 |
| 31.3 | 7.58 | 0.1239 | ±0.0017 |
| 35.0 | 8.46 | 0.0359 | ±0.0007 |
| 38.6 | 9.33 | 0.0059 | ±0.0005 |

## Limits

As a test, six supercells were drawn from the harmonic phonons' own distribution of displacements, with zero-point motion. This is the rms force that the harmonic constants miss in them, as a share of the whole, at the first of 100, 300 and 600 K where it passes 40%. The test's supercell is smaller than the phonons', and has harmonic constants of its own. A large share need not shift an element's mean frequency much.

| T (K) | All atoms of F3-1 | Na | Cl | K | Ca | Ag | Hg |
| --- | --- | --- | --- | --- | --- | --- | --- |
| 100 | 25% | 26% | 25% | 26% | 22% | 44% | 29% |
| 300 | 43% | 47% | 41% | 49% | 35% | 70% | 56% |

The bars cover the sampling alone. Incoherent scattering, absorption, scattering by several phonons and the modes' widths are left out, as is which Q and E an instrument can reach. In F3-1 43% of the rms force at 300 K isn't harmonic, so its values at that temperature and above are rough. For Ag in F3-1 44% of the rms force isn't harmonic at 100 K, so that element's motion is rough from there. No separate long-range electric term is added to the phonons, so the splitting of longitudinal from transverse optical modes is missing at Γ and rough near it. Neutrons are strongly absorbed by natural Hg, and that absorption is left out. The potential has no spins, and magnetic scattering is left out.
